# Absorption with the atoms in motion: KRbTlP3O9, polymorph F1

The nominal charges in KRbTlP3O9 are K +1, Rb +1, Tl +1, P +5 and O -2.

## Absorption with the atoms in motion, of KRbTlP3O9 in polymorph F1

Structure: F1-1250 (P1), 60 atoms, which stands for 39% of the polymorph's weight at 300 K; these results are for that ordering alone

Displacing a supercell's atoms lets light drive transitions that the static crystal forbids, by momentum or by symmetry, and it shifts and smears the allowed ones. So the independent-particle spectrum of the main supercell of 120 atoms, from the calculation of the gap against temperature, is compared at rest and as displaced for 300 K. Each is VASP's, in r²SCAN+rVV10 at the held density, on a 2×2×2 mesh of 4 distinct wave vectors, with Gaussians of 0.1 eV. It is used up to 9.34 eV, within which the empty bands cover every transition. The density comes from one wave vector and the mesh need not have the crystal's symmetry, so directions that should be alike can differ a little.

### At rest

The least gap on the mesh is 5.3454 eV. VASP printed these diagonal components:

```
  frequency dependent IMAGINARY DIELECTRIC FUNCTION (independent particle, no local field effects) density-density
     E(ev)      X         Y         Z
    4.500000    0.000000    0.000000    0.000000
    4.600000    0.000000    0.000000    0.000000
    4.700000    0.000000    0.000000    0.000000
    4.800000    0.000000    0.000000    0.000000
    4.900000    0.000000    0.000000    0.000000
    5.000000    0.000000    0.000000    0.000000
    5.100000    0.000008    0.000005    0.000023
    5.200000    0.000909    0.000717    0.002177
    5.300000    0.020831    0.017511    0.035234
    5.400000    0.127068    0.089603    0.137054
    5.500000    0.405564    0.232230    0.254795
    5.600000    0.964220    0.681072    0.639940
    5.700000    1.530066    1.248439    1.697238
    5.800000    1.424412    1.360985    1.755494
    5.900000    1.493591    1.674212    1.340073
    6.000000    2.157337    2.061048    1.250894
    6.100000    1.924634    2.093873    1.170499
    6.200000    1.908295    1.591519    1.336896
    6.300000    2.266768    1.582972    1.922823
    6.400000    2.139954    1.930583    2.638693
    6.500000    2.341866    1.707503    2.571074
    6.600000    2.345056    1.491976    2.269362
    6.700000    1.875741    1.466578    2.382393
    6.800000    1.664131    1.541541    2.265271
    6.900000    1.478557    1.531305    1.783368
    7.000000    1.488341    1.665809    1.543261
    7.100000    1.759959    1.864990    1.705969
    7.200000    1.766852    1.788953    1.986230
    7.300000    1.573553    1.747663    1.992835
    7.400000    1.486865    1.772144    1.961915
    7.500000    1.513778    1.665208    1.888539
    7.600000    1.526629    1.458140    1.647670
    7.700000    1.553164    1.524549    1.420155
    7.800000    1.512617    1.678139    1.442375
    7.900000    1.342963    1.739291    1.414740
    8.000000    1.226406    1.739570    1.267419
    8.100000    1.176853    1.589566    1.214755
    8.200000    1.215019    1.567830    1.124320
    8.300000    1.217478    1.512011    1.094745
    8.400000    1.198955    1.337572    1.085658
    8.500000    1.197931    1.235506    1.079739
    8.600000    1.154350    1.158641    1.107179
    8.700000    1.169004    1.188963    1.138136
    8.800000    1.255510    1.230046    1.176945
    8.900000    1.369486    1.331318    1.251101
    9.000000    1.485812    1.461684    1.398224
    9.100000    1.730042    1.678778    1.535364
    9.200000    1.984520    1.857958    1.705791
    9.300000    2.218627    2.040118    1.991405
```

### At 300 K, pattern 1, forward

The least gap on the mesh is 5.0824 eV. VASP printed these diagonal components:

```
  frequency dependent IMAGINARY DIELECTRIC FUNCTION (independent particle, no local field effects) density-density
     E(ev)      X         Y         Z
    4.500000    0.000000    0.000000    0.000000
    4.600000    0.000000    0.000000    0.000000
    4.700000    0.000000    0.000000    0.000000
    4.800000    0.000002    0.000003    0.000004
    4.900000    0.000354    0.000436    0.000558
    5.000000    0.010165    0.011725    0.013240
    5.100000    0.059376    0.058292    0.066191
    5.200000    0.148358    0.092262    0.137861
    5.300000    0.360134    0.165679    0.306631
    5.400000    0.844985    0.391474    0.720115
    5.500000    0.963284    0.501191    1.094439
    5.600000    0.976158    0.801214    1.177162
    5.700000    1.163982    1.443173    1.134151
    5.800000    1.330625    1.634112    1.170652
    5.900000    1.472727    1.529567    1.128335
    6.000000    1.465420    1.545236    1.254286
    6.100000    1.511100    1.615367    1.528506
    6.200000    1.883598    1.614262    1.977025
    6.300000    2.246596    1.540431    2.320056
    6.400000    2.404691    1.575580    1.873004
    6.500000    2.540688    1.801462    1.772701
    6.600000    2.422612    1.864881    2.002557
    6.700000    1.989416    1.727329    2.191290
    6.800000    1.859967    1.784929    2.503145
    6.900000    1.842137    2.028957    2.432663
    7.000000    1.831327    2.239542    1.996986
    7.100000    1.791490    2.079075    1.937021
    7.200000    1.746258    1.786763    2.020895
    7.300000    1.707530    1.712331    1.965799
    7.400000    1.665926    1.688982    1.758439
    7.500000    1.667453    1.724544    1.582590
    7.600000    1.637714    1.687997    1.514760
    7.700000    1.542901    1.714759    1.472639
    7.800000    1.475983    1.762843    1.475379
    7.900000    1.403429    1.755457    1.368550
    8.000000    1.326968    1.615380    1.298231
    8.100000    1.239247    1.493542    1.302695
    8.200000    1.204768    1.436432    1.323360
    8.300000    1.250415    1.435060    1.318801
    8.400000    1.293927    1.465548    1.324455
    8.500000    1.398037    1.527504    1.436292
    8.600000    1.541505    1.643801    1.480301
    8.700000    1.692182    1.795387    1.549720
    8.800000    1.859891    1.945685    1.684217
    8.900000    1.975055    2.089638    1.841031
    9.000000    2.039534    2.215676    1.939098
    9.100000    2.184048    2.337876    2.033285
    9.200000    2.314843    2.350021    2.232458
    9.300000    2.380035    2.364530    2.432786
```

### At 300 K, pattern 1, reversed

The least gap on the mesh is 4.7290 eV. VASP printed these diagonal components:

```
  frequency dependent IMAGINARY DIELECTRIC FUNCTION (independent particle, no local field effects) density-density
     E(ev)      X         Y         Z
    4.500000    0.000167    0.000058    0.000099
    4.600000    0.009679    0.003056    0.005599
    4.700000    0.082694    0.025795    0.050599
    4.800000    0.122394    0.055400    0.089417
    4.900000    0.122803    0.091932    0.110933
    5.000000    0.241566    0.097282    0.224242
    5.100000    0.419789    0.176564    0.344357
    5.200000    0.630792    0.398155    0.484642
    5.300000    0.720762    0.675640    0.584957
    5.400000    0.884613    0.873321    0.871799
    5.500000    1.217932    1.054004    1.040097
    5.600000    1.284582    1.418095    1.047661
    5.700000    1.392570    1.701924    1.081947
    5.800000    1.646276    1.731279    1.230859
    5.900000    1.500964    1.541492    1.318451
    6.000000    1.533180    1.437583    1.584682
    6.100000    1.924728    1.414857    2.020196
    6.200000    1.990636    1.512248    2.070503
    6.300000    1.824952    1.657308    2.029138
    6.400000    1.764206    1.829717    1.962833
    6.500000    1.820209    1.714685    1.980373
    6.600000    1.784218    1.607655    2.007249
    6.700000    1.563179    1.602900    1.867755
    6.800000    1.482403    1.583881    1.608403
    6.900000    1.489383    1.650017    1.527489
    7.000000    1.499971    1.597578    1.602261
    7.100000    1.452393    1.523391    1.584877
    7.200000    1.412411    1.469896    1.459605
    7.300000    1.409908    1.534567    1.573003
    7.400000    1.346398    1.528061    1.744182
    7.500000    1.281158    1.500063    1.664937
    7.600000    1.303140    1.553129    1.612414
    7.700000    1.432912    1.674641    1.674186
    7.800000    1.623061    1.780887    1.619979
    7.900000    1.715591    1.749411    1.580776
    8.000000    1.661968    1.653126    1.552752
    8.100000    1.619869    1.558536    1.462284
    8.200000    1.537937    1.500763    1.476297
    8.300000    1.514285    1.528321    1.540404
    8.400000    1.607753    1.653373    1.602164
    8.500000    1.712090    1.692560    1.721974
    8.600000    1.802009    1.767307    1.834113
    8.700000    1.824853    1.802434    1.847450
    8.800000    1.831452    1.834149    1.894987
    8.900000    1.934179    1.981332    2.023877
    9.000000    2.091714    2.117764    2.164954
    9.100000    2.208104    2.186181    2.295268
    9.200000    2.375792    2.236036    2.344795
    9.300000    2.487735    2.216171    2.440711
```

### At 300 K, pattern 2, forward

The least gap on the mesh is 4.8725 eV. VASP printed these diagonal components:

```
  frequency dependent IMAGINARY DIELECTRIC FUNCTION (independent particle, no local field effects) density-density
     E(ev)      X         Y         Z
    4.500000    0.000000    0.000000    0.000000
    4.600000    0.000000    0.000009    0.000001
    4.700000    0.000053    0.000964    0.000134
    4.800000    0.000869    0.015321    0.002284
    4.900000    0.004340    0.038516    0.010379
    5.000000    0.023136    0.041758    0.039301
    5.100000    0.084126    0.072076    0.077344
    5.200000    0.198806    0.123914    0.134717
    5.300000    0.409006    0.240239    0.303912
    5.400000    0.709800    0.362618    0.602236
    5.500000    1.186274    0.555287    0.964786
    5.600000    1.435821    0.731499    1.263343
    5.700000    1.307565    0.767210    1.465474
    5.800000    1.211528    1.102726    1.427239
    5.900000    1.364576    1.565803    1.307153
    6.000000    1.645965    1.796764    1.434255
    6.100000    1.914342    1.935186    1.874451
    6.200000    2.188823    2.325248    2.098581
    6.300000    2.253138    2.265658    2.184868
    6.400000    2.244373    1.838124    2.091725
    6.500000    1.831475    1.628331    1.959223
    6.600000    1.963017    1.677747    1.875108
    6.700000    1.865166    1.722873    1.785046
    6.800000    1.530032    1.702765    1.761211
    6.900000    1.484782    1.739914    1.836816
    7.000000    1.485069    1.851532    1.747938
    7.100000    1.531658    1.853346    1.585745
    7.200000    1.562048    1.821643    1.589476
    7.300000    1.633941    1.791120    1.791823
    7.400000    1.778268    1.769561    1.801943
    7.500000    1.762997    1.725473    1.750672
    7.600000    1.666663    1.695304    1.818913
    7.700000    1.588643    1.719412    1.762004
    7.800000    1.495073    1.767899    1.679180
    7.900000    1.469598    1.726312    1.576995
    8.000000    1.459644    1.645035    1.497838
    8.100000    1.483061    1.509607    1.504966
    8.200000    1.486500    1.526335    1.488212
    8.300000    1.490176    1.623128    1.458730
    8.400000    1.567573    1.635000    1.472468
    8.500000    1.701138    1.653457    1.566901
    8.600000    1.781888    1.667814    1.667590
    8.700000    1.894410    1.667440    1.788922
    8.800000    1.970522    1.771481    1.940274
    8.900000    1.969366    1.817421    2.041781
    9.000000    1.932311    1.883500    2.078295
    9.100000    1.970908    1.945141    2.167007
    9.200000    2.144111    2.072298    2.299779
    9.300000    2.414577    2.150163    2.473505
```

### At 300 K, pattern 2, reversed

The least gap on the mesh is 4.9195 eV. VASP printed these diagonal components:

```
  frequency dependent IMAGINARY DIELECTRIC FUNCTION (independent particle, no local field effects) density-density
     E(ev)      X         Y         Z
    4.500000    0.000000    0.000000    0.000000
    4.600000    0.000000    0.000001    0.000000
    4.700000    0.000118    0.000168    0.000067
    4.800000    0.004237    0.006272    0.002995
    4.900000    0.027344    0.043698    0.027724
    5.000000    0.077174    0.110645    0.085265
    5.100000    0.157694    0.183847    0.154693
    5.200000    0.177473    0.212955    0.292307
    5.300000    0.383360    0.379377    0.451933
    5.400000    0.635137    0.727369    0.654333
    5.500000    0.934720    1.144799    1.033666
    5.600000    1.065360    1.135084    1.298053
    5.700000    1.251955    1.260860    1.517131
    5.800000    1.497651    1.735092    1.480817
    5.900000    1.708935    1.910057    1.404203
    6.000000    1.998782    1.823158    1.494829
    6.100000    1.899146    1.770551    1.501528
    6.200000    1.896433    1.674839    1.619599
    6.300000    2.328160    1.704088    1.739847
    6.400000    2.377957    1.639739    1.828815
    6.500000    2.188309    1.530437    1.921261
    6.600000    2.023576    1.495775    2.053558
    6.700000    1.985525    1.658568    2.127488
    6.800000    1.781026    1.756077    2.130593
    6.900000    1.607913    1.761079    2.127504
    7.000000    1.680201    1.629228    1.953186
    7.100000    1.694316    1.503298    1.820894
    7.200000    1.739944    1.452062    1.757164
    7.300000    1.691221    1.431030    1.757756
    7.400000    1.497877    1.529235    1.751301
    7.500000    1.400041    1.585728    1.660264
    7.600000    1.427977    1.584128    1.545350
    7.700000    1.460539    1.636830    1.396616
    7.800000    1.470559    1.643334    1.346047
    7.900000    1.455022    1.661395    1.321870
    8.000000    1.419545    1.704259    1.349057
    8.100000    1.406795    1.699285    1.386760
    8.200000    1.350753    1.589315    1.374233
    8.300000    1.352067    1.537880    1.361186
    8.400000    1.438899    1.576147    1.444012
    8.500000    1.476888    1.677867    1.498285
    8.600000    1.549549    1.784496    1.541953
    8.700000    1.688362    1.918112    1.635088
    8.800000    1.761843    1.992351    1.683164
    8.900000    1.864589    2.038174    1.780888
    9.000000    1.984002    2.078511    1.914790
    9.100000    2.002696    2.071757    2.051029
    9.200000    2.003882    2.105923    2.153473
    9.300000    2.170259    2.178136    2.325841
```

### The onset and the weight

VASP's data file has the same curves more finely. Averaged over the three directions, over steps of 0.02 eV, and over each pair of arrangements, they are:

```
E (eV), at rest, pattern 1, pattern 2
4.50 0.0000 0.0001 0.0000
4.52 0.0000 0.0001 0.0000
4.54 0.0000 0.0004 0.0000
4.56 0.0000 0.0008 0.0000
4.58 0.0000 0.0016 0.0000
4.60 0.0000 0.0031 0.0000
4.62 0.0000 0.0055 0.0000
4.64 0.0000 0.0091 0.0000
4.66 0.0000 0.0140 0.0000
4.68 0.0000 0.0200 0.0001
4.70 0.0000 0.0265 0.0003
4.72 0.0000 0.0329 0.0006
4.74 0.0000 0.0382 0.0011
4.76 0.0000 0.0419 0.0020
4.78 0.0000 0.0439 0.0034
4.80 0.0000 0.0445 0.0054
4.82 0.0000 0.0446 0.0081
4.84 0.0000 0.0451 0.0116
4.86 0.0000 0.0468 0.0156
4.88 0.0000 0.0499 0.0203
4.90 0.0000 0.0546 0.0253
4.92 0.0000 0.0607 0.0310
4.94 0.0000 0.0682 0.0372
4.96 0.0000 0.0771 0.0445
4.98 0.0000 0.0876 0.0530
5.00 0.0000 0.0998 0.0630
5.02 0.0000 0.1140 0.0742
5.04 0.0000 0.1299 0.0863
5.06 0.0000 0.1476 0.0986
5.08 0.0000 0.1669 0.1105
5.10 0.0000 0.1875 0.1216
5.12 0.0000 0.2097 0.1321
5.14 0.0001 0.2337 0.1428
5.16 0.0003 0.2594 0.1551
5.18 0.0006 0.2869 0.1705
5.20 0.0013 0.3154 0.1904
5.22 0.0027 0.3442 0.2155
5.24 0.0051 0.3729 0.2459
5.26 0.0092 0.4019 0.2810
5.28 0.0155 0.4331 0.3199
5.30 0.0247 0.4695 0.3614
5.32 0.0371 0.5140 0.4053
5.34 0.0529 0.5681 0.4517
5.36 0.0719 0.6306 0.5014
5.38 0.0937 0.6977 0.5557
5.40 0.1181 0.7640 0.6156
5.42 0.1450 0.8243 0.6817
5.44 0.1750 0.8754 0.7530
5.46 0.2093 0.9167 0.8273
5.48 0.2496 0.9500 0.9008
5.50 0.2982 0.9784 0.9693
5.52 0.3579 1.0047 1.0289
5.54 0.4315 1.0309 1.0768
5.56 0.5222 1.0582 1.1122
5.58 0.6324 1.0869 1.1370
5.60 0.7629 1.1176 1.1547
5.62 0.9112 1.1510 1.1698
5.64 1.0704 1.1880 1.1864
5.66 1.2293 1.2291 1.2071
5.68 1.3736 1.2735 1.2326
5.70 1.4894 1.3195 1.2618
5.72 1.5663 1.3637 1.2930
5.74 1.6002 1.4023 1.3242
5.76 1.5949 1.4318 1.3543
5.78 1.5610 1.4500 1.3826
5.80 1.5138 1.4567 1.4091
5.82 1.4694 1.4539 1.4344
5.84 1.4410 1.4447 1.4595
5.86 1.4369 1.4332 1.4854
5.88 1.4589 1.4226 1.5133
5.90 1.5037 1.4156 1.5436
5.92 1.5647 1.4137 1.5761
5.94 1.6345 1.4178 1.6095
5.96 1.7055 1.4284 1.6421
5.98 1.7704 1.4459 1.6721
6.00 1.8218 1.4705 1.6988
6.02 1.8527 1.5018 1.7223
6.04 1.8577 1.5390 1.7440
6.06 1.8354 1.5806 1.7658
6.08 1.7897 1.6248 1.7895
6.10 1.7296 1.6690 1.8161
6.12 1.6680 1.7111 1.8455
6.14 1.6181 1.7495 1.8766
6.16 1.5902 1.7836 1.9081
6.18 1.5891 1.8138 1.9385
6.20 1.6135 1.8413 1.9671
6.22 1.6582 1.8671 1.9941
6.24 1.7161 1.8912 2.0194
6.26 1.7815 1.9122 2.0430
6.28 1.8513 1.9278 2.0635
6.30 1.9243 1.9359 2.0788
6.32 1.9993 1.9358 2.0857
6.34 2.0735 1.9289 2.0818
6.36 2.1416 1.9184 2.0657
6.38 2.1972 1.9083 2.0385
6.40 2.2352 1.9020 2.0032
6.42 2.2538 1.9013 1.9641
6.44 2.2554 1.9062 1.9257
6.46 2.2449 1.9151 1.8915
6.48 2.2276 1.9264 1.8638
6.50 2.2066 1.9383 1.8437
6.52 2.1824 1.9492 1.8313
6.54 2.1534 1.9574 1.8266
6.56 2.1185 1.9611 1.8288
6.58 2.0782 1.9583 1.8367
6.60 2.0356 1.9477 1.8482
6.62 1.9950 1.9291 1.8600
6.64 1.9608 1.9042 1.8688
6.66 1.9355 1.8758 1.8720
6.68 1.9188 1.8479 1.8679
6.70 1.9084 1.8241 1.8571
6.72 1.9001 1.8070 1.8413
6.74 1.8900 1.7976 1.8229
6.76 1.8749 1.7952 1.8048
6.78 1.8529 1.7980 1.7892
6.80 1.8232 1.8039 1.7772
6.82 1.7859 1.8108 1.7693
6.84 1.7421 1.8176 1.7648
6.86 1.6938 1.8232 1.7626
6.88 1.6443 1.8270 1.7613
6.90 1.5983 1.8283 1.7596
6.92 1.5609 1.8267 1.7565
6.94 1.5369 1.8221 1.7516
6.96 1.5297 1.8148 1.7446
6.98 1.5402 1.8054 1.7354
7.00 1.5666 1.7946 1.7244
7.02 1.6049 1.7829 1.7121
7.04 1.6498 1.7706 1.6990
7.06 1.6960 1.7576 1.6861
7.08 1.7391 1.7435 1.6745
7.10 1.7765 1.7279 1.6650
7.12 1.8067 1.7110 1.6582
7.14 1.8292 1.6932 1.6541
7.16 1.8435 1.6759 1.6522
7.18 1.8493 1.6608 1.6522
7.20 1.8469 1.6496 1.6538
7.22 1.8370 1.6433 1.6568
7.24 1.8216 1.6418 1.6615
7.26 1.8036 1.6438 1.6676
7.28 1.7862 1.6474 1.6750
7.30 1.7716 1.6504 1.6828
7.32 1.7609 1.6511 1.6896
7.34 1.7537 1.6484 1.6943
7.36 1.7487 1.6422 1.6958
7.38 1.7446 1.6331 1.6936
7.40 1.7403 1.6220 1.6879
7.42 1.7351 1.6100 1.6796
7.44 1.7284 1.5983 1.6702
7.46 1.7192 1.5876 1.6611
7.48 1.7064 1.5783 1.6535
7.50 1.6888 1.5702 1.6476
7.52 1.6659 1.5634 1.6433
7.54 1.6380 1.5579 1.6395
7.56 1.6068 1.5539 1.6352
7.58 1.5746 1.5517 1.6297
7.60 1.5445 1.5517 1.6230
7.62 1.5193 1.5540 1.6157
7.64 1.5017 1.5588 1.6087
7.66 1.4928 1.5660 1.6027
7.68 1.4926 1.5750 1.5979
7.70 1.4996 1.5854 1.5940
7.72 1.5109 1.5960 1.5902
7.74 1.5234 1.6059 1.5859
7.76 1.5343 1.6141 1.5804
7.78 1.5414 1.6199 1.5740
7.80 1.5441 1.6228 1.5670
7.82 1.5422 1.6229 1.5600
7.84 1.5361 1.6200 1.5532
7.86 1.5264 1.6144 1.5469
7.88 1.5138 1.6061 1.5410
7.90 1.4989 1.5954 1.5352
7.92 1.4826 1.5824 1.5296
7.94 1.4654 1.5677 1.5243
7.96 1.4477 1.5516 1.5196
7.98 1.4296 1.5349 1.5157
8.00 1.4111 1.5181 1.5126
8.02 1.3924 1.5018 1.5101
8.04 1.3738 1.4863 1.5079
8.06 1.3561 1.4718 1.5054
8.08 1.3403 1.4584 1.5024
8.10 1.3273 1.4461 1.4984
8.12 1.3173 1.4353 1.4934
8.14 1.3105 1.4263 1.4876
8.16 1.3064 1.4196 1.4813
8.18 1.3040 1.4152 1.4750
8.20 1.3024 1.4134 1.4693
8.22 1.3006 1.4138 1.4649
8.24 1.2977 1.4161 1.4623
8.26 1.2928 1.4199 1.4624
8.28 1.2852 1.4249 1.4652
8.30 1.2746 1.4313 1.4707
8.32 1.2614 1.4393 1.4784
8.34 1.2467 1.4493 1.4877
8.36 1.2320 1.4614 1.4983
8.38 1.2186 1.4755 1.5099
8.40 1.2076 1.4913 1.5224
8.42 1.1987 1.5081 1.5360
8.44 1.1915 1.5257 1.5505
8.46 1.1850 1.5436 1.5656
8.48 1.1783 1.5622 1.5808
8.50 1.1710 1.5815 1.5957
8.52 1.1632 1.6013 1.6099
8.54 1.1554 1.6216 1.6235
8.56 1.1484 1.6415 1.6368
8.58 1.1431 1.6605 1.6506
8.60 1.1402 1.6781 1.6657
8.62 1.1403 1.6940 1.6825
8.64 1.1434 1.7087 1.7014
8.66 1.1490 1.7228 1.7219
8.68 1.1566 1.7371 1.7436
8.70 1.1654 1.7521 1.7653
8.72 1.1750 1.7680 1.7863
8.74 1.1850 1.7848 1.8056
8.76 1.1958 1.8026 1.8231
8.78 1.2076 1.8214 1.8388
8.80 1.2209 1.8419 1.8532
8.82 1.2362 1.8644 1.8668
8.84 1.2536 1.8894 1.8801
8.86 1.2731 1.9167 1.8932
8.88 1.2945 1.9453 1.9061
8.90 1.3174 1.9741 1.9187
8.92 1.3414 2.0018 1.9309
8.94 1.3662 2.0276 1.9430
8.96 1.3919 2.0513 1.9548
8.98 1.4192 2.0734 1.9666
9.00 1.4488 2.0948 1.9786
9.02 1.4819 2.1163 1.9904
9.04 1.5189 2.1385 2.0019
9.06 1.5598 2.1613 2.0130
9.08 1.6034 2.1845 2.0238
9.10 1.6480 2.2074 2.0348
9.12 1.6919 2.2297 2.0472
9.14 1.7338 2.2509 2.0620
9.16 1.7735 2.2710 2.0804
9.18 1.8116 2.2903 2.1032
9.20 1.8495 2.3090 2.1301
9.22 1.8889 2.3272 2.1606
9.24 1.9313 2.3447 2.1930
9.26 1.9777 2.3611 2.2258
9.28 2.0285 2.3753 2.2570
9.30 2.0836 2.3868 2.2852
9.32 2.1421 2.3953 2.3095
```

Each is summed from zero, a row standing for 0.01 eV on either side, and the table gives the photon energy by which the area reaches each value. Areas are used since the mesh leaves spikes in the curve itself.

| Area under ε₂ from zero (eV) | Reached at rest by (eV) | At 300 K, pattern 1 (eV) | At 300 K, pattern 2 (eV) | Shift (meV) |
| --- | --- | --- | --- | --- |
| 0.01 | 5.419 | 4.901 | 5.053 | −442 ± 76 |
| 0.03 | 5.509 | 5.093 | 5.199 | −363 ± 53 |
| 0.1 | 5.627 | 5.310 | 5.392 | −276 ± 41 |
| 0.3 | 5.769 | 5.555 | 5.607 | −188 ± 26 |
| 1 | 6.197 | 6.067 | 6.082 | −123 ± 7 |
| 3 | 7.261 | 7.154 | 7.164 | −102 ± 5 |

The area in each window, in eV, shows how the motion changes the absorption there.

| Window (eV) | At rest | At 300 K |
| --- | --- | --- |
| 4.5 to 5.0 | 0.0000 | 0.0116 ± 0.0058 |
| 5.0 to 5.5 | 0.0272 | 0.2027 ± 0.0244 |
| 5.5 to 6.0 | 0.6332 | 0.6626 ± 0.0094 |
| 6.0 to 6.5 | 0.9544 | 0.9356 ± 0.0297 |
| 6.5 to 7.0 | 0.9229 | 0.9152 ± 0.0128 |
| 7.0 to 7.5 | 0.8785 | 0.8352 ± 0.0021 |
| 7.5 to 8.0 | 0.7637 | 0.7901 ± 0.0002 |
| 8.0 to 8.5 | 0.6398 | 0.7413 ± 0.0095 |
| 8.5 to 9.0 | 0.6139 | 0.9037 ± 0.0046 |

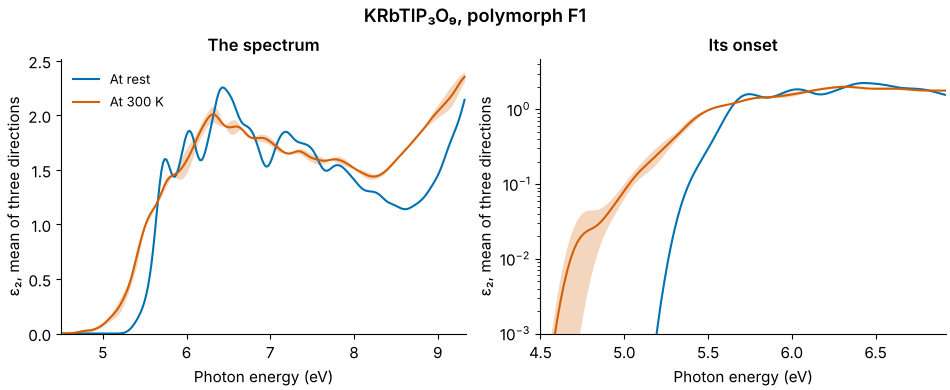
The imaginary part of the permittivity in a supercell of 120 atoms, at rest and displaced as at 300 K, on a linear and a logarithmic scale. The shading spans the two pairs of arrangements. Both curves have the same Gaussian smearing of 0.1 eV.

### Limits

The mesh's least gap at rest is 5.35 eV, against 5.35 eV at the wave vectors where the gap's shift is followed,
  and 5.29 eV on a later band path. A mesh this coarse can leave false peaks in either curve, and no finer one was tried.

The smallest areas can follow the smearing's tail and each arrangement's outermost levels, whose least gaps on the mesh are 5.08, 4.73, 4.87 and 4.92 eV. Those depend on the supercell's size, so these shifts aren't the gap's.

Electrons and holes don't interact, the gap is that of r²SCAN+rVV10, and spin–orbit coupling, thermal expansion and polar waves longer than the supercell are left out.

The bars are half the difference between two pairs of arrangements, and at least one in the last digit. They cover sampling alone, and two pairs can agree by chance.

The displacements are those of PET-MAD's harmonic phonons, and DFT's restoring work on them is 1.09 times the harmonic one.

### Wall time and hardware

VASP, r²SCAN+rVV10, self-consistent density and optical spectrum of a supercell of 120 atoms: 61 min of wall time in one run, on 60 virtual x86-64 CPUs of shared hosts, with one rank on each or on every other one
VASP, r²SCAN+rVV10, self-consistent density and optical spectrum of a supercell of 120 atoms: a median of 46.5 min of wall time each (41 to 103 over 4 runs, to the nearest minute), on 16 virtual x86-64 CPUs of shared hosts
